# Infrared spectrum and reflectivity: Rb9Ca5Sn4H27, polymorph S10

The nominal charges in Rb9Ca5Sn4H27 are Rb +1, Ca +2, Sn +2 and H -1.

## The lines

A vibration absorbs infrared light if it moves charge. Its dipole p is the sum over the atoms of the Born charge times the mass-weighted eigenvector over the root of the mass. The modes are from r²SCAN+rVV10 and the Born charges from r²SCAN, both in our DFT code. A line's strength, averaged over directions, is 974.88 |p|² in km/mol of cells, with p in e/√amu. For the strongest, at 697 cm⁻¹ (A), that is 974.88 × 3.66639 = 3574.3 km/mol, and the cell holds one formula unit.

| cm⁻¹ | µm | Symmetry | Strength (km/mol per formula unit) | Share of all (%) | Share along x, y, z (%) | Kinetic energy and motion |
| --- | --- | --- | --- | --- | --- | --- |
| 24.1 | 414.1 | A | 8.59 | 0.0 | 7 92 1 | Rb 75%, Sn 21% |
| 27.0 | 370.2 | A | 2.87 | 0.0 | 2 55 44 | Rb 49%, Ca 25%, Sn 24% |
| 27.9 | 358.6 | A | 4.84 | 0.0 | 14 82 3 | Rb 64%, Sn 28% |
| 29.0 | 344.4 | A | 2.65 | 0.0 | 83 13 5 | Sn 47%, Rb 37% |
| 30.2 | 331.3 | A | 4.77 | 0.0 | 7 69 25 | Sn 47%, Rb 47% |
| 33.8 | 295.9 | A | 6.40 | 0.0 | 5 0 95 | Rb 67%, Sn 30% |
| 35.7 | 280.4 | A | 9.28 | 0.0 | 35 25 39 | Rb 57%, Sn 39% |
| 41.5 | 240.9 | A | 11.7 | 0.0 | 10 49 41 | Rb 70%, Sn 26% |
| 44.4 | 225.3 | A | 9.74 | 0.0 | 2 1 96 | Rb 72%, Sn 22% |
| 45.2 | 221.2 | A | 8.16 | 0.0 | 27 41 32 | Rb 51%, Sn 42% |
| 47.3 | 211.6 | A | 3.81 | 0.0 | 16 0 84 | Rb 49%, Sn 49% |
| 48.3 | 207.3 | A | 2.41 | 0.0 | 2 38 61 | Rb 50%, Sn 45% |
| 52.0 | 192.3 | A | 27.8 | 0.0 | 50 8 42 | Rb 84% |
| 52.7 | 189.8 | A | 1.13 | 0.0 | 22 68 9 | Rb 72%, Sn 23% |
| 54.9 | 182.1 | A | 1.53 | 0.0 | 25 43 32 | Rb 76%, Sn 18% |
| 57.1 | 175.1 | A | 3.60 | 0.0 | 10 0 90 | Rb 70%, Sn 25% |
| 57.7 | 173.4 | A | 11.0 | 0.0 | 14 44 42 | Rb 63%, Sn 29% |
| 60.8 | 164.5 | A | 2.71 | 0.0 | 24 64 12 | Rb 76%, Sn 16% |
| 61.0 | 163.9 | A | 5.95 | 0.0 | 16 36 48 | Rb 71%, Sn 23% |
| 63.2 | 158.2 | A | 1.09 | 0.0 | 8 92 0 | Rb 73%, Sn 23% |
| 68.1 | 146.8 | A | 12.2 | 0.0 | 90 8 2 | Rb 71%, Sn 26% |
| 69.6 | 143.8 | A | 15.6 | 0.0 | 86 13 1 | Rb 73%, Sn 20% |
| 70.2 | 142.5 | A | 8.80 | 0.0 | 6 0 93 | Rb 83% |
| 71.5 | 139.8 | A | 11.6 | 0.0 | 7 23 70 | Rb 78%, Sn 17% |
| 72.7 | 137.6 | A | 21.0 | 0.0 | 13 2 85 | Rb 68%, Sn 29% |
| 73.1 | 136.7 | A | 3.63 | 0.0 | 0 57 43 | Rb 79%, Sn 16% |
| 76.2 | 131.3 | A | 13.4 | 0.0 | 30 63 6 | Rb 75%, Sn 16% |
| 77.4 | 129.2 | A | 24.7 | 0.0 | 95 4 1 | Rb 67%, Sn 30% |
| 80.3 | 124.6 | A | 24.3 | 0.0 | 31 32 37 | Rb 77%, Ca 16% |
| 81.6 | 122.6 | A | 28.3 | 0.0 | 3 62 35 | Rb 68%, Ca 18% |
| 83.5 | 119.8 | A | 2.04 | 0.0 | 61 1 38 | Rb 82% |
| 86.0 | 116.3 | A | 1.92 | 0.0 | 8 16 77 | Rb 66%, Ca 24% |
| 86.8 | 115.2 | A | 15.9 | 0.0 | 58 38 4 | Rb 58%, Sn 34% |
| 88.1 | 113.5 | A | 16.2 | 0.0 | 94 1 5 | Rb 84% |
| 89.4 | 111.8 | A | 15.1 | 0.0 | 18 77 5 | Rb 65%, Sn 26% |
| 93.6 | 106.8 | A | 7.18 | 0.0 | 99 0 1 | Rb 74%, Sn 24% |
| 97.4 | 102.7 | A | 8.62 | 0.0 | 4 2 94 | H 80%; shifts H₂ groups |
| 112.5 | 88.9 | A | 179 | 0.3 | 39 57 4 | Ca 83% |
| 116.7 | 85.7 | A | 124 | 0.2 | 3 2 94 | Ca 58%, Rb 37% |
| 135.1 | 74.0 | A | 0.833 | 0.0 | 1 38 61 | Ca 94% |
| 138.9 | 72.0 | A | 18.0 | 0.0 | 20 72 8 | Sn 94% |
| 140.5 | 71.2 | A | 7.01 | 0.0 | 20 75 5 | Ca 90% |
| 146.4 | 68.3 | A | 1.73 | 0.0 | 0 22 78 | Ca 91% |
| 149.2 | 67.0 | A | 0.739 | 0.0 | 0 61 39 | Sn 89% |
| 154.9 | 64.6 | A | 16.7 | 0.0 | 11 89 0 | Ca 91% |
| 161.6 | 61.9 | A | 1.87 | 0.0 | 4 70 26 | Ca 92% |
| 176.1 | 56.8 | A | 1.66 | 0.0 | 61 38 1 | H 88%; shifts H₂ groups |
| 177.3 | 56.4 | A | 8.18 | 0.0 | 24 73 3 | Ca 93% |
| 195.8 | 51.1 | A | 17.7 | 0.0 | 58 2 40 | H 93%; shifts H₂ groups |
| 201.1 | 49.7 | A | 35.6 | 0.1 | 62 34 4 | Ca 93% |
| 204.8 | 48.8 | A | 67.7 | 0.1 | 97 2 1 | H 92% |
| 207.2 | 48.3 | A | 4.42 | 0.0 | 77 1 22 | Ca 93% |
| 215.1 | 46.5 | A | 1.27 | 0.0 | 41 21 38 | Ca 96% |
| 221.0 | 45.3 | A | 5.95 | 0.0 | 18 50 32 | H 98%; shifts H₂ groups |
| 228.3 | 43.8 | A | 9.18 | 0.0 | 81 1 18 | H 95% |
| 231.6 | 43.2 | A | 30.5 | 0.1 | 15 61 24 | Ca 90% |
| 254.2 | 39.3 | A | 0.492 | 0.0 | 42 49 10 | Ca 95% |
| 291.2 | 34.3 | A | 61.2 | 0.1 | 17 5 78 | H 99%; shifts H₂ groups |
| 299.7 | 33.4 | A | 11.9 | 0.0 | 3 60 37 | H 99%; shifts H₂ groups |
| 314.8 | 31.8 | A | 43.9 | 0.1 | 37 17 46 | H 99% |
| 326.2 | 30.7 | A | 219 | 0.4 | 76 10 14 | H 88% |
| 369.6 | 27.1 | A | 979 | 1.7 | 98 2 0 | H 100% |
| 401.0 | 24.9 | A | 109 | 0.2 | 77 7 16 | H 95% |
| 412.1 | 24.3 | A | 54.3 | 0.1 | 0 100 0 | H 100% |
| 415.3 | 24.1 | A | 89.3 | 0.2 | 7 84 9 | H 100% |
| 421.6 | 23.7 | A | 386 | 0.7 | 18 73 9 | H 98% |
| 425.7 | 23.5 | A | 229 | 0.4 | 76 23 1 | H 98% |
| 450.2 | 22.2 | A | 269 | 0.5 | 86 11 3 | H 100%; turns H₂ groups |
| 457.8 | 21.8 | A | 589 | 1.0 | 80 16 4 | H 99% |
| 464.0 | 21.6 | A | 902 | 1.5 | 15 79 6 | H 99% |
| 469.4 | 21.3 | A | 1375 | 2.3 | 5 95 0 | H 98% |
| 488.4 | 20.5 | A | 695 | 1.2 | 70 8 21 | H 99% |
| 490.7 | 20.4 | A | 507 | 0.9 | 29 66 5 | H 99% |
| 505.8 | 19.8 | A | 158 | 0.3 | 0 90 10 | H 99% |
| 511.9 | 19.5 | A | 332 | 0.6 | 37 54 9 | H 99% |
| 528.5 | 18.9 | A | 653 | 1.1 | 20 78 2 | H 99% |
| 535.2 | 18.7 | A | 465 | 0.8 | 3 91 6 | H 99% |
| 549.8 | 18.2 | A | 323 | 0.5 | 57 38 5 | H 99% |
| 562.8 | 17.8 | A | 84.6 | 0.1 | 0 84 16 | H 99% |
| 564.4 | 17.7 | A | 3091 | 5.3 | 91 8 0 | H 97% |
| 569.3 | 17.6 | A | 2011 | 3.4 | 1 83 16 | H 99% |
| 573.6 | 17.4 | A | 871 | 1.5 | 38 61 1 | H 98% |
| 582.0 | 17.2 | A | 135 | 0.2 | 44 56 0 | H 99% |
| 586.2 | 17.1 | A | 804 | 1.4 | 94 5 1 | H 98% |
| 598.8 | 16.7 | A | 1551 | 2.6 | 0 83 17 | H 99% |
| 614.1 | 16.3 | A | 635 | 1.1 | 0 99 1 | H 99% |
| 616.6 | 16.2 | A | 201 | 0.3 | 34 6 60 | H 100%; turns H₂ groups |
| 630.0 | 15.9 | A | 234 | 0.4 | 93 5 2 | H 99% |
| 636.0 | 15.7 | A | 2671 | 4.5 | 0 96 3 | H 98% |
| 685.6 | 14.6 | A | 2546 | 4.3 | 29 2 69 | H 98% |
| 696.9 | 14.3 | A | 3574 | 6.1 | 5 9 86 | H 98% |
| 713.3 | 14.0 | A | 466 | 0.8 | 15 3 82 | H 99% |
| 741.4 | 13.5 | A | 197 | 0.3 | 54 42 4 | H 99% |
| 745.7 | 13.4 | A | 229 | 0.4 | 95 0 5 | H 99% |
| 755.2 | 13.2 | A | 835 | 1.4 | 20 1 79 | H 99% |
| 757.2 | 13.2 | A | 831 | 1.4 | 49 1 50 | H 99% |
| 762.5 | 13.1 | A | 104 | 0.2 | 1 45 54 | H 99% |
| 771.7 | 13.0 | A | 309 | 0.5 | 32 19 49 | H 99% |
| 775.0 | 12.9 | A | 432 | 0.7 | 54 46 0 | H 99% |
| 788.1 | 12.7 | A | 543 | 0.9 | 50 0 50 | H 99% |
| 792.5 | 12.6 | A | 301 | 0.5 | 86 8 5 | H 100% |
| 793.4 | 12.6 | A | 104 | 0.2 | 6 90 4 | H 99% |
| 806.3 | 12.4 | A | 881 | 1.5 | 7 40 52 | H 99% |
| 818.9 | 12.2 | A | 1774 | 3.0 | 49 34 18 | H 98% |
| 831.0 | 12.0 | A | 71.2 | 0.1 | 42 13 44 | H 100% |
| 839.0 | 11.9 | A | 2038 | 3.5 | 5 79 16 | H 99% |
| 863.8 | 11.6 | A | 2613 | 4.5 | 21 24 55 | H 98% |
| 880.1 | 11.4 | A | 370 | 0.6 | 25 19 56 | H 99% |
| 886.4 | 11.3 | A | 624 | 1.1 | 60 0 39 | H 100% |
| 908.3 | 11.0 | A | 1840 | 3.1 | 1 12 87 | H 99% |
| 922.1 | 10.8 | A | 527 | 0.9 | 19 1 80 | H 99% |
| 948.5 | 10.5 | A | 1008 | 1.7 | 2 11 88 | H 99% |
| 954.8 | 10.5 | A | 1224 | 2.1 | 3 4 93 | H 99% |
| 975.8 | 10.2 | A | 395 | 0.7 | 22 77 2 | H 99% |
| 1012.7 | 9.9 | A | 325 | 0.6 | 48 0 52 | H 99% |
| 1036.0 | 9.7 | A | 504 | 0.9 | 0 81 18 | H 99% |
| 1069.4 | 9.4 | A | 76.3 | 0.1 | 77 8 15 | H 99% |
| 1119.0 | 8.9 | A | 565 | 1.0 | 89 1 10 | H 99% |
| 1121.9 | 8.9 | A | 484 | 0.8 | 68 9 23 | H 99% |
| 1189.2 | 8.4 | A | 227 | 0.4 | 11 47 42 | H 99% |
| 1207.1 | 8.3 | A | 795 | 1.4 | 47 53 0 | H 100% |
| 1251.3 | 8.0 | A | 637 | 1.1 | 1 2 97 | H 99% |
| 1488.7 | 6.7 | A | 1743 | 3.0 | 3 1 96 | H 99%; stretches Sn–H |
| 1499.0 | 6.7 | A | 1100 | 1.9 | 96 0 4 | H 99%; stretches Sn–H |
| 1520.8 | 6.6 | A | 561 | 1.0 | 18 7 75 | H 99%; stretches Sn–H |
| 1550.2 | 6.5 | A | 701 | 1.2 | 77 8 15 | H 99%; stretches Sn–H |
| 1557.6 | 6.4 | A | 1237 | 2.1 | 13 0 86 | H 99%; stretches Sn–H |
| 1580.6 | 6.3 | A | 1667 | 2.8 | 93 0 7 | H 99%; stretches Sn–H |
| 1588.9 | 6.3 | A | 1159 | 2.0 | 92 4 5 | H 99%; stretches Sn–H |
| 1617.9 | 6.2 | A | 1186 | 2.0 | 15 16 69 | H 99%; stretches Sn–H |
| 4214.4 | 2.4 | A | 217 | 0.4 | 1 68 31 | H 100%; stretches H–H |
| 4233.1 | 2.4 | A | 67.0 | 0.1 | 33 13 55 | H 100%; stretches H–H |

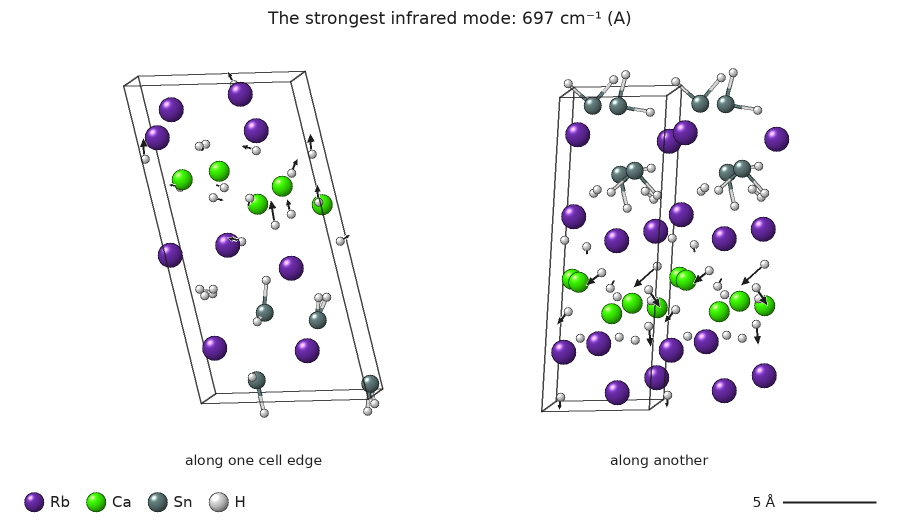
The strongest infrared mode of polymorph S10 of Rb9Ca5Sn4H27, at 697 cm⁻¹ (A). Its kinetic energy and motion: H 98%. The arrows give the atoms' displacements, much enlarged and seen along two edges of the cell. Those under 15% of the largest are left out.

## The spectrum

A line's oscillator tensor is S(αβ) = 4π(e²/4πε₀) p(α) p(β)/V, with e²/4πε₀ = 14.400 eV Å and V = 891.00 Å³, times 521.47² to put it in cm⁻². With ε∞, from the permittivity's run, in the last row:

| cm⁻¹ | S xx | yy | zz | yz | xz | xy |
| --- | --- | --- | --- | --- | --- | --- |
| 24.1 | 35 | 449 | 3 | 35 | 10 | 125 |
| 27.0 | 3 | 89 | 71 | 79 | 14 | 16 |
| 27.9 | 40 | 225 | 10 | 46 | 19 | 94 |
| 29.0 | 124 | 19 | 7 | 12 | -30 | -48 |
| 30.2 | 18 | 185 | 67 | -111 | 35 | -58 |
| 33.8 | 17 | 0 | 346 | 4 | 77 | 1 |
| 35.7 | 186 | 134 | 206 | 166 | 196 | 158 |
| 41.5 | 64 | 326 | 272 | 298 | 132 | 145 |
| 44.4 | 14 | 7 | 532 | 60 | -85 | -10 |
| 45.2 | 126 | 188 | 148 | -167 | 136 | -154 |
| 47.3 | 35 | 0 | 181 | 3 | -79 | -1 |
| 48.3 | 2 | 51 | 83 | -65 | 14 | -11 |
| 52.0 | 788 | 120 | 669 | 284 | -726 | -308 |
| 52.7 | 14 | 44 | 6 | 16 | -9 | -25 |
| 54.9 | 22 | 37 | 27 | -32 | -24 | 29 |
| 57.1 | 19 | 0 | 185 | -5 | -60 | 2 |
| 57.7 | 89 | 274 | 259 | 267 | 152 | 156 |
| 60.8 | 37 | 99 | 18 | -42 | -26 | 60 |
| 61.0 | 53 | 122 | 162 | 141 | 93 | 80 |
| 63.2 | 5 | 57 | 0 | 3 | 1 | 17 |
| 68.1 | 617 | 58 | 14 | -29 | -94 | 189 |
| 69.6 | 761 | 114 | 6 | 26 | -67 | -295 |
| 70.2 | 32 | 2 | 465 | -27 | 122 | -7 |
| 71.5 | 43 | 153 | 460 | -265 | -141 | 81 |
| 72.7 | 155 | 20 | 1014 | 143 | 397 | 56 |
| 73.1 | 1 | 117 | 88 | -102 | 8 | -9 |
| 76.2 | 229 | 480 | 48 | -152 | -105 | 331 |
| 77.4 | 1331 | 51 | 18 | 31 | -155 | -262 |
| 80.3 | 424 | 441 | 510 | 474 | 465 | 433 |
| 81.6 | 43 | 994 | 567 | -751 | 157 | -207 |
| 83.5 | 71 | 1 | 44 | 7 | 56 | 9 |
| 86.0 | 8 | 17 | 83 | -38 | 26 | -12 |
| 86.8 | 526 | 343 | 34 | -109 | -134 | 425 |
| 88.1 | 860 | 6 | 50 | -17 | -207 | 72 |
| 89.4 | 151 | 656 | 46 | -174 | -84 | 315 |
| 93.6 | 401 | 1 | 4 | 2 | 42 | 16 |
| 97.4 | 20 | 12 | 457 | 74 | -95 | -15 |
| 112.5 | 3943 | 5816 | 401 | 1527 | -1258 | -4789 |
| 116.7 | 239 | 151 | 6636 | -1001 | 1258 | -190 |
| 135.1 | 0 | 18 | 29 | 23 | -3 | -2 |
| 138.9 | 207 | 729 | 82 | -245 | -131 | 389 |
| 140.5 | 78 | 298 | 21 | -79 | -40 | 152 |
| 146.4 | 0 | 22 | 76 | -41 | -2 | 1 |
| 149.2 | 0 | 25 | 16 | 20 | 0 | 0 |
| 154.9 | 108 | 839 | 0 | -4 | 2 | -301 |
| 161.6 | 4 | 74 | 28 | 45 | 10 | 17 |
| 176.1 | 57 | 36 | 1 | 6 | 8 | 45 |
| 177.3 | 110 | 340 | 13 | -68 | 38 | -193 |
| 195.8 | 580 | 17 | 403 | 84 | -484 | -100 |
| 201.1 | 1259 | 678 | 82 | -236 | 322 | -924 |
| 204.8 | 3732 | 78 | 24 | -44 | -302 | 538 |
| 207.2 | 193 | 2 | 55 | 9 | 104 | 17 |
| 215.1 | 30 | 15 | 27 | -20 | -29 | 21 |
| 221.0 | 62 | 167 | 108 | 134 | 82 | 102 |
| 228.3 | 421 | 3 | 96 | 16 | 201 | 35 |
| 231.6 | 251 | 1060 | 415 | -663 | 323 | -516 |
| 254.2 | 12 | 14 | 3 | 6 | 6 | 13 |
| 291.2 | 596 | 181 | 2690 | -698 | -1266 | 328 |
| 299.7 | 18 | 404 | 252 | -319 | 67 | -85 |
| 314.8 | 914 | 420 | 1152 | 695 | -1026 | -620 |
| 326.2 | 9393 | 1215 | 1799 | -1478 | 4110 | -3378 |
| 369.6 | 54126 | 1298 | 24 | -177 | 1144 | -8382 |
| 401.0 | 4726 | 449 | 1002 | 671 | -2176 | -1456 |
| 412.1 | 1 | 3070 | 4 | 106 | 2 | 59 |
| 415.3 | 371 | 4229 | 458 | -1392 | -412 | 1252 |
| 421.6 | 3911 | 15936 | 2035 | -5695 | 2822 | -7895 |
| 425.7 | 9835 | 3037 | 99 | -550 | -989 | 5465 |
| 450.2 | 13161 | 1635 | 468 | -874 | -2481 | 4638 |
| 457.8 | 26547 | 5337 | 1477 | -2808 | -6262 | 11903 |
| 464.0 | 7671 | 40334 | 3083 | 11151 | -4863 | -17590 |
| 469.4 | 4064 | 73698 | 109 | -2830 | -665 | 17307 |
| 488.4 | 27740 | 3254 | 8367 | -5218 | 15235 | -9501 |
| 490.7 | 8415 | 18829 | 1481 | 5281 | 3530 | 12587 |
| 505.8 | 4 | 8030 | 904 | -2695 | 62 | -183 |
| 511.9 | 6885 | 10162 | 1756 | 4224 | 3477 | 8364 |
| 528.5 | 7388 | 28929 | 679 | -4434 | 2241 | -14619 |
| 535.2 | 869 | 23952 | 1534 | 6062 | -1155 | -4562 |
| 549.8 | 10472 | 6946 | 860 | -2444 | 3001 | -8528 |
| 562.8 | 17 | 4018 | 755 | -1741 | -114 | 262 |
| 564.4 | 159624 | 14776 | 717 | 3255 | -10698 | -48566 |
| 569.3 | 1000 | 94364 | 18573 | 41865 | -4310 | -9715 |
| 573.6 | 18576 | 30122 | 621 | -4326 | 3397 | -23654 |
| 582.0 | 3335 | 4310 | 8 | 189 | -166 | -3791 |
| 586.2 | 42873 | 2115 | 555 | -1083 | -4877 | 9523 |
| 598.8 | 106 | 72537 | 15216 | 33222 | 1271 | 2776 |
| 614.1 | 10 | 35601 | 382 | -3689 | 63 | -611 |
| 616.6 | 3865 | 702 | 6847 | -2192 | -5144 | 1647 |
| 630.0 | 12357 | 676 | 229 | -393 | -1681 | 2890 |
| 636.0 | 403 | 145713 | 5172 | 27453 | 1443 | 7661 |
| 685.6 | 41942 | 2961 | 99314 | -17147 | 64540 | -11143 |
| 696.9 | 10320 | 18537 | 173624 | -56732 | -42329 | 13831 |
| 713.3 | 3942 | 726 | 21728 | 3973 | -9254 | -1692 |
| 741.4 | 6057 | 4668 | 419 | 1399 | -1593 | -5317 |
| 745.7 | 12349 | 25 | 607 | 124 | 2738 | 560 |
| 755.2 | 9251 | 667 | 37370 | 4991 | 18594 | 2483 |
| 757.2 | 23106 | 525 | 23437 | 3508 | 23271 | 3483 |
| 762.5 | 74 | 2655 | 3152 | 2893 | 483 | 443 |
| 771.7 | 5573 | 3309 | 8610 | 5338 | -6927 | -4294 |
| 775.0 | 13274 | 11168 | 30 | -574 | -626 | 12175 |
| 788.1 | 15455 | 18 | 15280 | -524 | -15367 | 527 |
| 792.5 | 14697 | 1403 | 935 | -1145 | -3707 | 4542 |
| 793.4 | 353 | 5320 | 222 | -1086 | -280 | 1370 |
| 806.3 | 3712 | 20057 | 26135 | 22895 | -9849 | -8628 |
| 818.9 | 48775 | 34119 | 17612 | 24514 | 29310 | 40794 |
| 831.0 | 1708 | 541 | 1783 | -982 | 1745 | -961 |
| 839.0 | 5592 | 91742 | 18102 | 40752 | -10061 | -22649 |
| 863.8 | 31095 | 35151 | 81794 | -53620 | -50432 | 33061 |
| 880.1 | 5331 | 3945 | 11696 | -6792 | 7896 | -4586 |
| 886.4 | 21319 | 121 | 13915 | 1300 | -17223 | -1609 |
| 908.3 | 1313 | 12009 | 90905 | -33041 | 10926 | -3971 |
| 922.1 | 5580 | 260 | 24030 | 2499 | 11580 | 1204 |
| 948.5 | 997 | 6089 | 50022 | -17452 | 7062 | -2464 |
| 954.8 | 1947 | 2807 | 64577 | 13462 | 11213 | 2338 |
| 975.8 | 4866 | 17116 | 376 | -2538 | 1354 | -9126 |
| 1012.7 | 8830 | 14 | 9551 | -369 | -9183 | 355 |
| 1036.0 | 135 | 23211 | 5214 | -11001 | -840 | 1773 |
| 1069.4 | 3333 | 363 | 628 | -478 | -1447 | 1100 |
| 1119.0 | 28505 | 367 | 3155 | 1075 | -9484 | -3233 |
| 1121.9 | 18591 | 2421 | 6413 | 3940 | 10919 | 6709 |
| 1189.2 | 1414 | 5988 | 5438 | 5707 | 2773 | 2910 |
| 1207.1 | 20942 | 24070 | 20 | -688 | -642 | 22452 |
| 1251.3 | 318 | 897 | 34876 | 5592 | -3331 | -534 |
| 1488.7 | 2972 | 951 | 94841 | -9499 | 16788 | -1681 |
| 1499.0 | 59740 | 41 | 2517 | 322 | -12263 | -1569 |
| 1520.8 | 5596 | 2301 | 23878 | 7413 | 11559 | 3588 |
| 1550.2 | 30511 | 3193 | 5986 | 4372 | -13514 | -9869 |
| 1557.6 | 9408 | 302 | 60371 | -4268 | -23832 | 1685 |
| 1580.6 | 87843 | 61 | 6532 | 633 | 23954 | 2321 |
| 1588.9 | 60164 | 2382 | 3115 | 2724 | -13690 | -11972 |
| 1617.9 | 10206 | 10866 | 46106 | 22383 | 21693 | 10531 |
| 4214.4 | 124 | 8394 | 3757 | -5615 | -682 | 1020 |
| 4233.1 | 1236 | 492 | 2070 | -1009 | 1600 | -780 |
| ε∞ | 3.177 | 3.916 | 3.332 | 0.039 | 0.006 | 0.024 |

Each line is a damped oscillator, which adds S/(ω₀² − ω² − iγω) to ε∞. A harmonic calculation gives no γ, so for drawing and tabulating the curves it is set to 3 cm⁻¹ plus 2% of ω₀, which is a setting and not a result. The peaks' heights rest on that, and their areas don't. With the complex index N = √ε, the reflectivity at normal incidence is |(N − 1)/(N + 1)|² and the absorption coefficient is 4πω Im N, with ω in cm⁻¹. Where a line is strong enough for its longitudinal frequency to lie well above it compared with the damping, the real part of the permittivity along its polarisation is negative over much of the range between the two, so light of that polarisation is strongly reflected there (a reststrahlen band), with a peak reflectivity that depends on the assumed damping. The permittivity has off-diagonal entries, which mix the polarisations, so these curves from its diagonal are approximate.

| cm⁻¹ | ε xx (real, imaginary) | ε yy (real, imaginary) | ε zz (real, imaginary) | Reflectivity along x, y, z (%) | Mean absorption (cm⁻¹) |
| --- | --- | --- | --- | --- | --- |
| 40 | 8.12, 0.83 | 8.57, 1.87 | 8.93, 2.45 | 23.2 24.8 26.0 | 145 |
| 80 | 4.64, 3.74 | 8.33, 3.82 | 4.92, 3.15 | 20.4 26.4 19.2 | 716 |
| 120 | 3.07, 0.96 | 3.42, 1.26 | -0.83, 4.24 | 8.7 10.5 33.7 | 1112 |
| 160 | 5.59, 0.13 | 5.75, 0.40 | 4.29, 0.10 | 16.4 17.0 12.2 | 90.4 |
| 200 | 7.17, 2.00 | 6.74, 0.54 | 4.72, 0.23 | 21.9 19.8 13.7 | 440 |
| 240 | 5.77, 0.16 | 6.68, 0.17 | 4.93, 0.09 | 17.0 19.5 14.4 | 85.8 |
| 280 | 6.84, 0.18 | 7.39, 0.10 | 5.56, 0.19 | 20.0 21.4 16.4 | 108 |
| 320 | 8.77, 1.49 | 7.96, 0.33 | 5.18, 0.45 | 25.0 22.7 15.3 | 547 |
| 360 | 12.14, 3.39 | 8.83, 0.28 | 5.32, 0.07 | 31.8 24.6 15.6 | 823 |
| 400 | 5.44, 1.82 | 10.91, 0.88 | 5.77, 0.33 | 17.5 28.7 17.0 | 983 |
| 440 | 7.78, 1.92 | 11.65, 1.84 | 5.97, 0.23 | 23.2 30.3 17.6 | 1212 |
| 480 | 6.48, 3.14 | 2.49, 5.73 | 6.52, 0.78 | 22.1 26.8 19.3 | 4265 |
| 520 | 6.28, 1.90 | 8.54, 4.01 | 6.08, 0.44 | 19.7 27.0 18.0 | 2468 |
| 560 | 13.53, 15.96 | 12.70, 8.39 | 7.71, 1.31 | 45.1 36.9 22.6 | 7697 |
| 600 | -2.70, 2.41 | 2.18, 10.70 | 6.59, 2.23 | 54.7 39.9 20.9 | 10799 |
| 640 | 0.80, 1.09 | -6.36, 12.51 | 7.98, 1.28 | 6.3 58.7 23.2 | 10576 |
| 680 | 4.20, 3.03 | 0.08, 1.27 | 15.39, 9.28 | 17.6 16.0 39.8 | 7425 |
| 720 | 2.42, 1.03 | 1.31, 0.68 | -1.37, 3.77 | 6.6 2.4 37.1 | 6794 |
| 760 | 2.21, 3.26 | 3.23, 1.05 | 1.32, 4.92 | 16.9 9.4 25.9 | 8245 |
| 800 | 1.82, 2.28 | 4.47, 2.30 | 3.33, 2.59 | 12.0 16.1 14.6 | 6483 |
| 840 | 1.05, 1.49 | 1.19, 6.41 | 3.81, 2.63 | 8.1 31.4 15.6 | 10187 |
| 880 | 1.16, 1.87 | 0.11, 1.33 | 2.32, 3.51 | 10.5 15.7 18.1 | 9112 |
| 920 | 1.30, 0.60 | 1.30, 0.62 | 0.46, 4.25 | 2.0 2.1 26.3 | 7341 |
| 960 | 1.86, 0.33 | 2.09, 0.67 | -1.82, 4.09 | 2.7 4.4 40.7 | 8539 |
| 1000 | 2.25, 0.31 | 2.12, 0.33 | 0.51, 0.66 | 4.2 3.7 5.6 | 2601 |
| 1040 | 2.34, 0.18 | 2.06, 0.94 | 1.09, 0.45 | 4.5 5.2 1.1 | 2570 |
| 1080 | 2.75, 0.28 | 2.41, 0.14 | 1.75, 0.19 | 6.2 4.7 2.1 | 910 |
| 1120 | 2.52, 1.70 | 2.74, 0.18 | 2.11, 0.43 | 9.6 6.1 3.9 | 3331 |
| 1160 | 2.26, 0.24 | 3.00, 0.14 | 2.34, 0.15 | 4.2 7.2 4.4 | 820 |
| 1200 | 2.66, 0.60 | 3.10, 0.73 | 2.55, 0.23 | 6.3 8.3 5.4 | 2322 |
| 1240 | 2.38, 0.15 | 2.71, 0.16 | 3.02, 0.67 | 4.6 6.0 7.8 | 1492 |
| 1280 | 2.63, 0.07 | 2.92, 0.05 | 2.32, 0.24 | 5.6 6.9 4.4 | 620 |
| 1320 | 2.81, 0.05 | 3.06, 0.03 | 2.69, 0.09 | 6.4 7.4 5.9 | 298 |
| 1360 | 2.97, 0.06 | 3.16, 0.02 | 2.93, 0.09 | 7.1 7.8 6.9 | 280 |
| 1400 | 3.16, 0.09 | 3.24, 0.02 | 3.20, 0.12 | 7.9 8.1 8.0 | 371 |
| 1440 | 3.45, 0.17 | 3.31, 0.02 | 3.61, 0.28 | 9.0 8.4 9.7 | 746 |
| 1480 | 3.98, 0.71 | 3.38, 0.04 | 4.09, 1.71 | 11.5 8.7 13.6 | 3731 |
| 1520 | 3.15, 0.95 | 3.42, 0.08 | 2.62, 1.18 | 8.9 8.9 7.8 | 4099 |
| 1560 | 3.45, 1.69 | 3.42, 0.10 | 2.29, 1.51 | 11.8 8.9 8.3 | 6172 |
| 1600 | 1.12, 1.69 | 3.47, 0.14 | 2.35, 0.73 | 9.4 9.1 5.5 | 6353 |
| 1640 | 1.67, 0.36 | 3.33, 0.09 | 1.91, 0.42 | 2.0 8.5 3.1 | 2151 |
| 1680 | 2.10, 0.13 | 3.41, 0.02 | 2.28, 0.12 | 3.4 8.8 4.1 | 627 |
| 1720 | 2.31, 0.07 | 3.46, 0.01 | 2.47, 0.06 | 4.3 9.0 4.9 | 322 |
| 1760 | 2.45, 0.04 | 3.49, 0.01 | 2.59, 0.04 | 4.8 9.2 5.4 | 206 |
| 1800 | 2.54, 0.03 | 3.52, 0.01 | 2.67, 0.03 | 5.2 9.3 5.8 | 148 |
| 1840 | 2.60, 0.02 | 3.54, 0.01 | 2.74, 0.02 | 5.5 9.4 6.1 | 114 |
| 1880 | 2.66, 0.02 | 3.56, 0.00 | 2.79, 0.02 | 5.7 9.5 6.3 | 91.7 |
| 1920 | 2.70, 0.01 | 3.58, 0.00 | 2.83, 0.01 | 5.9 9.5 6.5 | 76.4 |
| 1960 | 2.74, 0.01 | 3.60, 0.00 | 2.86, 0.01 | 6.1 9.6 6.6 | 65.2 |
| 2000 | 2.77, 0.01 | 3.62, 0.00 | 2.90, 0.01 | 6.2 9.7 6.7 | 56.8 |
| 2040 | 2.80, 0.01 | 3.63, 0.00 | 2.92, 0.01 | 6.3 9.7 6.9 | 50.1 |
| 2080 | 2.82, 0.01 | 3.64, 0.00 | 2.95, 0.01 | 6.4 9.8 7.0 | 44.8 |
| 2120 | 2.84, 0.01 | 3.65, 0.00 | 2.97, 0.01 | 6.5 9.8 7.1 | 40.5 |
| 2160 | 2.86, 0.01 | 3.67, 0.00 | 2.99, 0.01 | 6.6 9.8 7.1 | 36.8 |
| 2200 | 2.87, 0.01 | 3.68, 0.00 | 3.01, 0.01 | 6.7 9.9 7.2 | 33.8 |
| 2240 | 2.89, 0.00 | 3.69, 0.00 | 3.02, 0.00 | 6.7 9.9 7.3 | 31.1 |
| 2280 | 2.90, 0.00 | 3.70, 0.00 | 3.04, 0.00 | 6.8 10.0 7.3 | 28.8 |
| 2320 | 2.92, 0.00 | 3.70, 0.00 | 3.05, 0.00 | 6.8 10.0 7.4 | 26.8 |
| 2360 | 2.93, 0.00 | 3.71, 0.00 | 3.06, 0.00 | 6.9 10.0 7.4 | 25.1 |
| 2400 | 2.94, 0.00 | 3.72, 0.00 | 3.07, 0.00 | 6.9 10.1 7.5 | 23.5 |
| 2440 | 2.95, 0.00 | 3.73, 0.00 | 3.09, 0.00 | 7.0 10.1 7.5 | 22.1 |
| 2480 | 2.96, 0.00 | 3.73, 0.00 | 3.10, 0.00 | 7.0 10.1 7.6 | 20.9 |
| 2520 | 2.97, 0.00 | 3.74, 0.00 | 3.10, 0.00 | 7.0 10.1 7.6 | 19.8 |
| 2560 | 2.98, 0.00 | 3.75, 0.00 | 3.11, 0.00 | 7.1 10.2 7.6 | 18.7 |
| 2600 | 2.98, 0.00 | 3.75, 0.00 | 3.12, 0.00 | 7.1 10.2 7.7 | 17.8 |
| 2640 | 2.99, 0.00 | 3.76, 0.00 | 3.13, 0.00 | 7.1 10.2 7.7 | 16.9 |
| 2680 | 3.00, 0.00 | 3.76, 0.00 | 3.14, 0.00 | 7.2 10.2 7.7 | 16.2 |
| 2720 | 3.00, 0.00 | 3.77, 0.00 | 3.14, 0.00 | 7.2 10.2 7.8 | 15.4 |
| 2760 | 3.01, 0.00 | 3.77, 0.00 | 3.15, 0.00 | 7.2 10.3 7.8 | 14.8 |
| 2800 | 3.02, 0.00 | 3.78, 0.00 | 3.16, 0.00 | 7.2 10.3 7.8 | 14.1 |
| 2840 | 3.02, 0.00 | 3.78, 0.00 | 3.16, 0.00 | 7.3 10.3 7.8 | 13.6 |
| 2880 | 3.03, 0.00 | 3.78, 0.00 | 3.17, 0.00 | 7.3 10.3 7.9 | 13.0 |
| 2920 | 3.03, 0.00 | 3.79, 0.00 | 3.17, 0.00 | 7.3 10.3 7.9 | 12.5 |
| 2960 | 3.04, 0.00 | 3.79, 0.00 | 3.18, 0.00 | 7.3 10.3 7.9 | 12.1 |
| 3000 | 3.04, 0.00 | 3.80, 0.00 | 3.18, 0.00 | 7.3 10.3 7.9 | 11.7 |
| 3040 | 3.04, 0.00 | 3.80, 0.00 | 3.19, 0.00 | 7.4 10.4 7.9 | 11.3 |
| 3080 | 3.05, 0.00 | 3.80, 0.00 | 3.19, 0.00 | 7.4 10.4 8.0 | 10.9 |
| 3120 | 3.05, 0.00 | 3.81, 0.00 | 3.20, 0.00 | 7.4 10.4 8.0 | 10.5 |
| 3160 | 3.05, 0.00 | 3.81, 0.00 | 3.20, 0.00 | 7.4 10.4 8.0 | 10.2 |
| 3200 | 3.06, 0.00 | 3.81, 0.00 | 3.20, 0.00 | 7.4 10.4 8.0 | 9.90 |
| 3240 | 3.06, 0.00 | 3.81, 0.00 | 3.21, 0.00 | 7.4 10.4 8.0 | 9.61 |
| 3280 | 3.06, 0.00 | 3.82, 0.00 | 3.21, 0.00 | 7.4 10.4 8.0 | 9.35 |
| 3320 | 3.07, 0.00 | 3.82, 0.00 | 3.21, 0.00 | 7.5 10.4 8.1 | 9.10 |
| 3360 | 3.07, 0.00 | 3.82, 0.00 | 3.22, 0.00 | 7.5 10.4 8.1 | 8.87 |
| 3400 | 3.07, 0.00 | 3.82, 0.00 | 3.22, 0.00 | 7.5 10.5 8.1 | 8.67 |
| 3440 | 3.08, 0.00 | 3.83, 0.00 | 3.22, 0.00 | 7.5 10.5 8.1 | 8.48 |
| 3480 | 3.08, 0.00 | 3.83, 0.00 | 3.23, 0.00 | 7.5 10.5 8.1 | 8.32 |
| 3520 | 3.08, 0.00 | 3.83, 0.00 | 3.23, 0.00 | 7.5 10.5 8.1 | 8.17 |
| 3560 | 3.08, 0.00 | 3.83, 0.00 | 3.23, 0.00 | 7.5 10.5 8.1 | 8.05 |
| 3600 | 3.09, 0.00 | 3.84, 0.00 | 3.23, 0.00 | 7.5 10.5 8.1 | 7.96 |
| 3640 | 3.09, 0.00 | 3.84, 0.00 | 3.24, 0.00 | 7.5 10.5 8.1 | 7.91 |
| 3680 | 3.09, 0.00 | 3.84, 0.00 | 3.24, 0.00 | 7.6 10.5 8.2 | 7.89 |
| 3720 | 3.09, 0.00 | 3.84, 0.00 | 3.24, 0.00 | 7.6 10.5 8.2 | 7.92 |
| 3760 | 3.09, 0.00 | 3.84, 0.00 | 3.24, 0.00 | 7.6 10.5 8.2 | 8.02 |
| 3800 | 3.10, 0.00 | 3.84, 0.00 | 3.24, 0.00 | 7.6 10.5 8.2 | 8.20 |
| 3840 | 3.10, 0.00 | 3.85, 0.00 | 3.25, 0.00 | 7.6 10.5 8.2 | 8.51 |
| 3880 | 3.10, 0.00 | 3.85, 0.00 | 3.25, 0.00 | 7.6 10.5 8.2 | 8.99 |
| 3920 | 3.10, 0.00 | 3.85, 0.00 | 3.25, 0.00 | 7.6 10.6 8.2 | 9.75 |
| 3960 | 3.10, 0.00 | 3.85, 0.00 | 3.25, 0.00 | 7.6 10.6 8.2 | 11.0 |
| 4000 | 3.10, 0.00 | 3.85, 0.00 | 3.26, 0.00 | 7.6 10.6 8.2 | 13.0 |
| 4040 | 3.11, 0.00 | 3.86, 0.00 | 3.26, 0.00 | 7.6 10.6 8.2 | 16.4 |
| 4080 | 3.11, 0.00 | 3.86, 0.00 | 3.26, 0.00 | 7.6 10.6 8.2 | 23.2 |
| 4120 | 3.11, 0.00 | 3.86, 0.00 | 3.26, 0.00 | 7.6 10.6 8.3 | 38.2 |
| 4160 | 3.11, 0.00 | 3.87, 0.01 | 3.27, 0.01 | 7.6 10.6 8.3 | 77.9 |
| 4200 | 3.11, 0.00 | 3.86, 0.02 | 3.27, 0.01 | 7.6 10.6 8.3 | 176 |
| 4240 | 3.11, 0.00 | 3.85, 0.02 | 3.26, 0.01 | 7.6 10.5 8.2 | 169 |
| 4280 | 3.11, 0.00 | 3.85, 0.01 | 3.26, 0.01 | 7.6 10.5 8.2 | 76.0 |
| 4320 | 3.11, 0.00 | 3.85, 0.00 | 3.26, 0.00 | 7.6 10.6 8.2 | 37.9 |
| 4360 | 3.12, 0.00 | 3.85, 0.00 | 3.26, 0.00 | 7.7 10.6 8.3 | 23.1 |
| 4400 | 3.12, 0.00 | 3.86, 0.00 | 3.26, 0.00 | 7.7 10.6 8.3 | 16.2 |
| 4440 | 3.12, 0.00 | 3.86, 0.00 | 3.27, 0.00 | 7.7 10.6 8.3 | 12.4 |
| 4480 | 3.12, 0.00 | 3.86, 0.00 | 3.27, 0.00 | 7.7 10.6 8.3 | 10.1 |
| 4520 | 3.12, 0.00 | 3.86, 0.00 | 3.27, 0.00 | 7.7 10.6 8.3 | 8.65 |
| 4560 | 3.12, 0.00 | 3.86, 0.00 | 3.27, 0.00 | 7.7 10.6 8.3 | 7.62 |
| 4600 | 3.12, 0.00 | 3.86, 0.00 | 3.27, 0.00 | 7.7 10.6 8.3 | 6.86 |
| 4640 | 3.12, 0.00 | 3.86, 0.00 | 3.27, 0.00 | 7.7 10.6 8.3 | 6.29 |
| 4680 | 3.12, 0.00 | 3.87, 0.00 | 3.27, 0.00 | 7.7 10.6 8.3 | 5.84 |
| 4720 | 3.13, 0.00 | 3.87, 0.00 | 3.27, 0.00 | 7.7 10.6 8.3 | 5.47 |
| 4760 | 3.13, 0.00 | 3.87, 0.00 | 3.28, 0.00 | 7.7 10.6 8.3 | 5.17 |
| 4800 | 3.13, 0.00 | 3.87, 0.00 | 3.28, 0.00 | 7.7 10.6 8.3 | 4.91 |
| 4840 | 3.13, 0.00 | 3.87, 0.00 | 3.28, 0.00 | 7.7 10.6 8.3 | 4.70 |
| 4880 | 3.13, 0.00 | 3.87, 0.00 | 3.28, 0.00 | 7.7 10.6 8.3 | 4.50 |

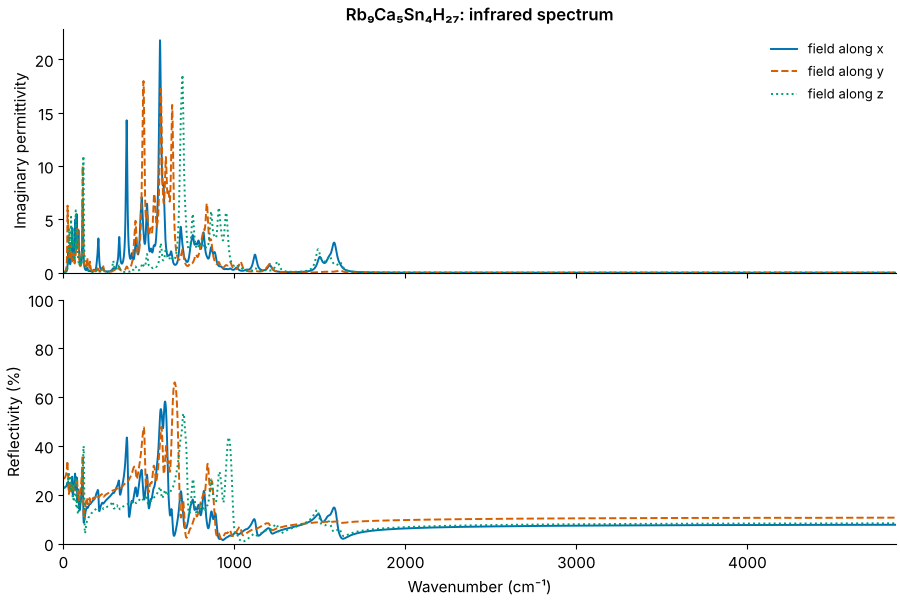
The imaginary permittivity (top) and the reflectivity at normal incidence (bottom) of polymorph S10 of Rb9Ca5Sn4H27, for light polarised along each Cartesian axis. Each line has an assumed width of 3 cm⁻¹ plus 2% of its frequency.

Without damping, the widest bands of negative permittivity are 586–612 cm⁻¹ along x; 636–678 cm⁻¹ along y; 955–975 cm⁻¹ along z.

## Error bars

The whole strength is 58718 ± 5841 km/mol per formula unit. Worked out again, it changes by 5840.8 with the Born charges raised by the program's estimate of their error. With the field's response in HSE06 instead it is 59524 km/mol per formula unit, which the error bar leaves out.

The error bars are numerical, and rounded up. They leave out the functional's own error, which is usually the larger, and all effects of temperature.

## Limits

Widths are assumed. Overtones, combinations, free carriers and the shifts that a powder's grains cause are left out.
